# The electronic structure of Nb2V6SnO21, state by state (part 2 of 2)

The nominal charges in Nb2V6SnO21 are Nb +5, V +5, Sn +2 and O -2. A search with a learned interatomic potential found its low states, of which a few were chosen to stand for the rest. The states were relaxed in DFT (VASP 6.6.1, r²SCAN+rVV10, PAW, a cutoff of 600 eV, no spin-orbit coupling and no U), keeping their symmetry. They were picked by the potential's energies, as the lowest states of the close polymorphs and of some unlike ones, with samples of the orderings, so some low states are left out. The relaxations used a coarser k-mesh than the final energies and bands. Spins started parallel, so other magnetic orders weren't tried here. A structure is given by its space group, its conventional cell in Å and degrees, and one atom of each site, with its Wyckoff position and fractional coordinates. Wave vectors and meshes refer to the primitive cell that was calculated, which isn't always the one printed. An atom's neighbours are those within 1.2 times the distance of its nearest, with each distance scaled by the two atoms' covalent radii, and any within the sum of those radii.

F2-30, an ordering of polymorph F2, has 60 atoms in the cell that was calculated.
Its relaxation, from the learned potential's structure, with the volume in Å³/atom, the pressure in GPa, the largest force in eV/Å and the energy in meV/atom above the last step's:
13.902 +2.19 11.735 +142.45
14.071 +1.44 11.591 +139.95
14.071 +1.42 11.590 +139.95
14.277 +0.35 11.369 +140.05
14.119 +0.97 10.025 +101.40
14.107 +1.23 7.857 +65.77
14.115 +1.62 5.374 +41.18
14.115 +1.64 5.379 +41.18
14.348 +0.29 6.123 +42.12
14.051 +1.40 3.943 +27.61
14.191 +0.56 2.582 +18.34
14.191 +0.57 2.578 +18.58
14.193 +0.32 2.191 +12.30
14.242 +0.40 1.113 +4.80
14.249 +0.21 0.896 +2.60
14.263 0.00 0.579 +1.67
14.277 -0.17 0.623 +1.57
14.277 -0.17 0.624 +1.56
14.564 -1.51 0.638 +2.88
14.265 -0.23 0.361 +0.51
14.295 -0.11 0.316 +0.54
14.282 +0.15 0.214 +0.20
14.288 -0.01 0.176 +0.04
14.286 -0.13 0.086 -0.02
14.281 -0.07 0.070 0.00
The relaxation didn't finish. Its last structure:
P1; a 9.428, b 9.753, c 10.516, α 71.7, β 85.3, γ 69.1
Nb 0.288 0.390 0.511
Nb 0.991 0.582 0.230
Nb 0.396 0.269 0.842
Nb 0.939 0.054 0.820
V 0.647 0.265 0.554
V 0.324 0.765 0.415
V 0.485 0.597 0.801
V 0.515 0.402 0.223
V 0.684 0.072 0.115
V 0.628 0.712 0.183
V 0.819 0.943 0.438
V 0.851 0.716 0.895
V 0.346 0.905 0.920
V 0.999 0.425 0.752
V 0.168 0.244 0.125
V 0.173 0.077 0.529
Sn 0.695 0.631 0.498
Sn 0.039 0.954 0.141
O 0.980 0.846 0.515
O 0.039 0.174 0.420
O 0.539 0.636 0.636
O 0.471 0.361 0.405
O 0.376 0.479 0.819
O 0.620 0.520 0.198
O 0.888 0.527 0.614
O 0.116 0.494 0.391
O 0.510 0.719 0.358
O 0.469 0.288 0.654
O 0.284 0.896 0.506
O 0.730 0.115 0.477
O 0.296 0.599 0.502
O 0.709 0.412 0.508
O 0.309 0.136 0.226
O 0.355 0.497 0.143
O 0.855 0.978 0.260
O 0.812 0.678 0.067
O 0.700 0.839 0.475
O 0.952 0.845 0.854
O 0.215 0.845 0.276
O 0.455 0.818 0.059
O 0.858 0.050 0.004
O 0.801 0.628 0.319
O 0.605 0.231 0.186
O 0.074 0.425 0.155
O 0.631 0.920 0.163
O 0.052 0.741 0.148
O 0.631 0.503 0.899
O 0.693 0.801 0.813
O 0.227 0.278 0.958
O 0.095 0.047 0.688
O 0.037 0.159 0.136
O 0.282 0.193 0.520
O 0.558 0.180 0.954
O 0.771 0.148 0.715
O 0.186 0.384 0.688
O 0.152 0.961 0.964
O 0.959 0.541 0.857
O 0.375 0.776 0.829
O 0.962 0.263 0.819
O 0.381 0.066 0.832
Nb has 5 or 6 O at 1.78–2.24 Å, not counting any longer bonds; V has 4 to 6 O at 1.58–2.11 Å, not counting any longer bonds; Sn has 6 O at 1.98–2.11 Å.
By those neighbours, the Nb polyhedra share corners with one another and form isolated groups; the V polyhedra share corners with one another and form isolated groups and chains; no two Sn share an anion. All the bonds between cations and anions together form a three-dimensional network.

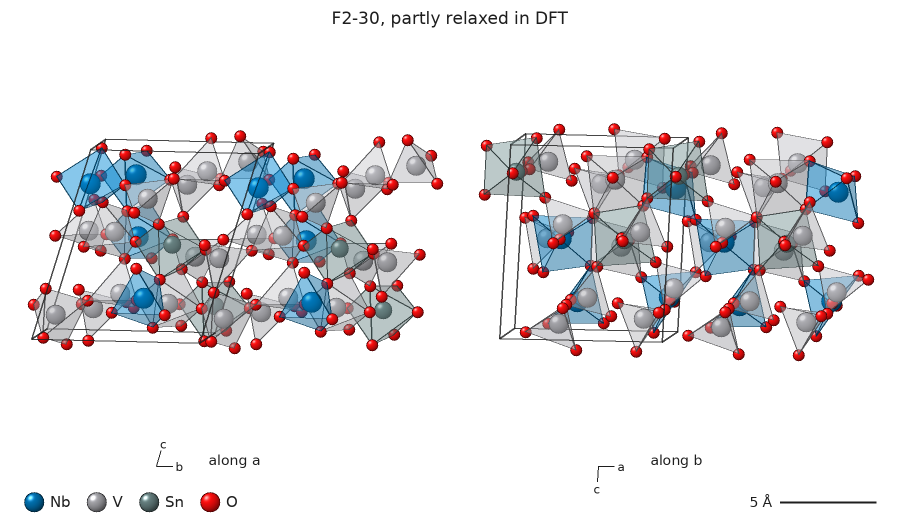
F2-30, partly relaxed in DFT, seen along a (left) and along b (right), with its conventional cell outlined. Polyhedra are drawn round Nb, V and Sn.

Volume 14.29 Å³/atom. Energy +26.8 meV/atom above DFT's lowest, where the learned potential had +24.4 above its own lowest of these.
On the final k-mesh, 3×3×3, the largest force is 0.092 eV/Å.
The gap is 0.52 eV, and direct to within 0.005 eV.
The valence top lies at k = (0.333, 0.333, 0.333) in the calculated cell's axes in the up spin, and is 81% V d and 15% O p. Its inverse masses along x, y and z are 0.08, 0.43 and 0.06 per electron mass.
The conduction bottom lies at k = (0.000, 0.333, 0.333) in the calculated cell's axes in the up spin, and is 65% V d, 20% Nb d and 12% O p. Its inverse masses along x, y and z are 0.31, 0.43 and 0.18 per electron mass.
The net moment's size is 4.00 μB for the 60 atoms, with O -0.09 to 0.01 and V 0.01 to 1.51 in the atoms' spheres.
The relaxation and the bands in r²SCAN+rVV10 took 15395 s on 16 CPU cores (AMD EPYC), not counting earlier runs of it.
The density of states per eV and atom, smeared by 0.1 eV, against the energy in eV from the valence top. An orbital's share counts only what lies in the atoms' spheres. Energies with no states are left out. Columns: total, O p, V d, Nb d, up, down.
-7.6: 0.03 0.02 0.00 0.01 0.02 0.01
-7.4: 0.24 0.13 0.02 0.03 0.13 0.11
-7.2: 0.43 0.24 0.04 0.04 0.22 0.21
-7.0: 0.57 0.31 0.06 0.05 0.29 0.28
-6.8: 0.59 0.32 0.07 0.04 0.29 0.29
-6.6: 0.72 0.40 0.11 0.04 0.36 0.36
-6.4: 0.66 0.37 0.10 0.03 0.33 0.32
-6.2: 0.74 0.41 0.11 0.03 0.39 0.35
-6.0: 0.75 0.41 0.12 0.03 0.36 0.39
-5.8: 0.71 0.39 0.10 0.03 0.35 0.36
-5.6: 0.85 0.46 0.12 0.03 0.43 0.42
-5.4: 0.90 0.49 0.12 0.02 0.45 0.45
-5.2: 0.87 0.49 0.12 0.02 0.43 0.43
-5.0: 0.92 0.52 0.13 0.02 0.45 0.46
-4.8: 0.87 0.50 0.12 0.01 0.43 0.44
-4.6: 0.85 0.50 0.11 0.01 0.42 0.43
-4.4: 0.88 0.53 0.11 0.01 0.44 0.44
-4.2: 0.93 0.57 0.10 0.01 0.46 0.47
-4.0: 0.95 0.59 0.08 0.01 0.47 0.48
-3.8: 0.95 0.61 0.07 0.01 0.47 0.48
-3.6: 1.00 0.67 0.06 0.01 0.50 0.50
-3.4: 0.96 0.66 0.04 0.01 0.48 0.48
-3.2: 0.94 0.66 0.04 0.01 0.46 0.48
-3.0: 0.87 0.63 0.03 0.00 0.43 0.44
-2.8: 0.90 0.66 0.03 0.00 0.44 0.45
-2.6: 0.87 0.65 0.02 0.00 0.44 0.43
-2.4: 0.58 0.44 0.01 0.00 0.30 0.28
-2.2: 0.14 0.10 0.00 0.00 0.07 0.07
-0.6: 0.01 0.00 0.01 0.00 0.01 0.00
-0.4: 0.12 0.01 0.09 0.00 0.12 0.00
-0.2: 0.14 0.02 0.10 0.00 0.14 0.00
0.0: 0.06 0.01 0.04 0.00 0.06 0.00
0.2: 0.01 0.00 0.00 0.00 0.01 0.00
0.4: 0.04 0.00 0.02 0.01 0.03 0.01
0.6: 0.22 0.02 0.13 0.03 0.14 0.08
0.8: 0.26 0.03 0.14 0.04 0.14 0.12
1.0: 0.40 0.05 0.22 0.06 0.20 0.20
1.2: 0.42 0.06 0.22 0.06 0.21 0.20
1.4: 0.43 0.06 0.24 0.05 0.22 0.21
1.6: 0.60 0.09 0.34 0.06 0.31 0.29
1.8: 0.70 0.11 0.41 0.06 0.35 0.35
2.0: 0.74 0.12 0.44 0.06 0.36 0.38
2.2: 0.72 0.12 0.41 0.06 0.35 0.36
2.4: 0.65 0.11 0.35 0.08 0.33 0.33
2.6: 0.60 0.10 0.30 0.09 0.30 0.31
2.8: 0.67 0.11 0.34 0.10 0.29 0.37
3.0: 0.64 0.11 0.31 0.10 0.30 0.34
3.2: 0.59 0.11 0.29 0.08 0.29 0.30
3.4: 0.58 0.11 0.30 0.07 0.26 0.32
3.6: 0.52 0.11 0.26 0.05 0.25 0.26
3.8: 0.52 0.11 0.26 0.05 0.26 0.26
4.0: 0.45 0.10 0.22 0.04 0.19 0.26
4.2: 0.51 0.11 0.24 0.04 0.26 0.25
4.4: 0.52 0.12 0.23 0.04 0.27 0.25
4.6: 0.52 0.12 0.21 0.06 0.26 0.27

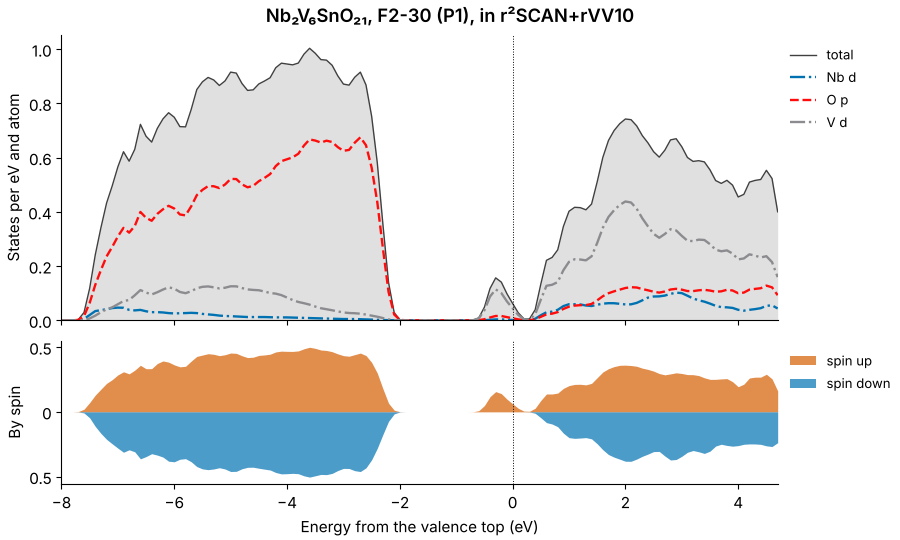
Density of states of F2-30, smeared by 0.1 eV. The gap on the k-mesh is 0.52 eV. The valence top has most weight on V d, and the conduction bottom on V d. No bands along a path were calculated for this cell of 60 atoms.

F2-8, an ordering of polymorph F2, has 60 atoms in the cell that was calculated.
Its relaxation, from the learned potential's structure, with the volume in Å³/atom, the pressure in GPa, the largest force in eV/Å and the energy in meV/atom above the last step's:
14.302 -0.33 0.660 +2.80
14.018 +0.69 0.748 +3.80
14.167 +0.25 0.387 +0.97
14.181 +0.27 0.231 +1.00
14.234 -0.09 0.163 +0.33
14.234 -0.24 0.171 +0.61
14.201 +0.09 0.086 +0.10
14.201 +0.11 0.089 +0.10
14.487 -1.28 0.175 +1.66
14.221 -0.24 0.230 +0.45
14.212 -0.01 0.050 +0.03
14.210 -0.12 0.073 +0.10
14.198 -0.03 0.032 0.00
Relaxed:
P1; a 9.376, b 9.730, c 10.525, α 71.6, β 86.2, γ 69.4
Nb 0.663 0.245 0.569
Nb 0.607 0.712 0.151
Nb 0.391 0.286 0.858
Nb 0.960 0.045 0.852
V 0.339 0.752 0.434
V 0.491 0.617 0.764
V 0.508 0.382 0.233
V 0.004 0.574 0.247
V 0.694 0.063 0.121
V 0.061 0.937 0.163
V 0.828 0.928 0.435
V 0.845 0.735 0.865
V 0.316 0.935 0.884
V 0.992 0.432 0.747
V 0.146 0.260 0.138
V 0.181 0.066 0.560
Sn 0.702 0.628 0.472
Sn 0.289 0.382 0.524
O 0.978 0.816 0.525
O 0.019 0.172 0.484
O 0.515 0.655 0.587
O 0.477 0.349 0.409
O 0.380 0.496 0.811
O 0.618 0.505 0.187
O 0.883 0.528 0.606
O 0.110 0.480 0.392
O 0.516 0.716 0.333
O 0.475 0.292 0.664
O 0.265 0.902 0.509
O 0.743 0.099 0.482
O 0.284 0.600 0.495
O 0.720 0.409 0.493
O 0.275 0.165 0.255
O 0.348 0.467 0.152
O 0.871 0.971 0.262
O 0.762 0.712 0.020
O 0.697 0.839 0.453
O 0.959 0.847 0.854
O 0.204 0.854 0.280
O 0.439 0.808 0.043
O 0.865 0.041 0.016
O 0.812 0.627 0.295
O 0.608 0.209 0.206
O 0.032 0.447 0.155
O 0.625 0.922 0.156
O 0.039 0.735 0.166
O 0.656 0.525 0.837
O 0.716 0.831 0.749
O 0.237 0.291 0.981
O 0.144 0.020 0.739
O 0.044 0.146 0.137
O 0.300 0.169 0.542
O 0.563 0.195 0.962
O 0.786 0.148 0.729
O 0.182 0.386 0.701
O 0.144 0.955 0.987
O 0.959 0.551 0.848
O 0.401 0.785 0.802
O 0.964 0.265 0.825
O 0.379 0.082 0.844
Nb has 5 or 6 O at 1.78–2.26 Å, not counting any longer bonds; V has 4 or 5 O at 1.59–2.12 Å (uncounted ones from 2.21); Sn has 6 O at 1.98–2.11 Å.
By those neighbours, the Nb polyhedra share corners with one another and form isolated groups; the V polyhedra share corners with one another and form isolated groups and sheets; no two Sn share an anion. All the bonds between cations and anions together form a three-dimensional network.

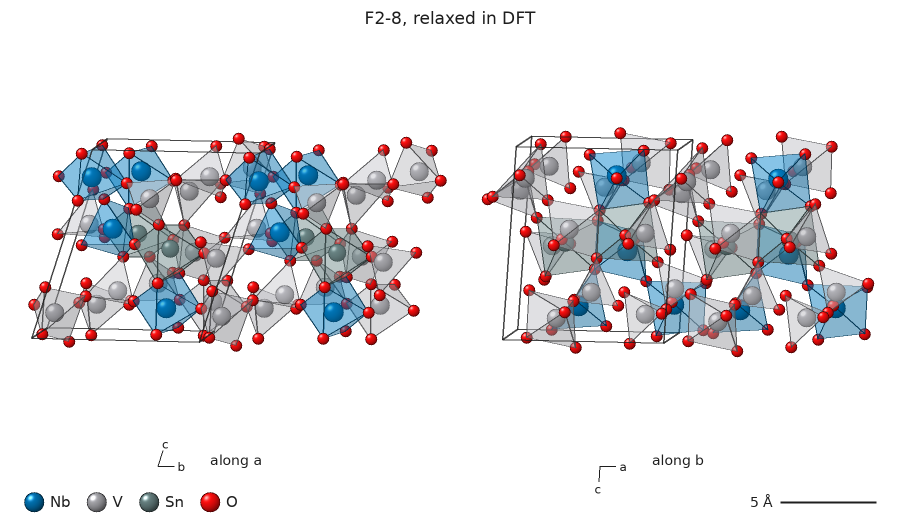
F2-8, relaxed in DFT, seen along a (left) and along b (right), with its conventional cell outlined. Polyhedra are drawn round Nb, V and Sn.

Volume 14.20 Å³/atom. Energy +26.3 meV/atom above DFT's lowest, where the learned potential had +21.1 above its own lowest of these.
On the final k-mesh, 3×3×3, the largest force is 0.035 eV/Å.
The gap is 0.82 eV, and direct to within 0.005 eV.
The valence top lies at k = (0.000, 0.333, 0.000) in the calculated cell's axes in the up spin, and is 80% V d, 14% O p and 3% Nb d. Its inverse masses along x, y and z are 0.06, 0.02 and 0.07 per electron mass.
The conduction bottom lies at k = (0.333, 0.333, 0.333) in the calculated cell's axes in the up spin, and is 80% V d, 14% O p and 3% Nb d. Its inverse masses along x, y and z are 0.04, 0.08 and 0.04 per electron mass.
The net moment's size is 4.00 μB for the 60 atoms, with O -0.12 to 0.01 and V 0.01 to 1.00 in the atoms' spheres.
The relaxation and the bands in r²SCAN+rVV10 took 25051 s on 16 CPU cores (AMD EPYC), not counting earlier runs of it.
The density of states per eV and atom, smeared by 0.1 eV, against the energy in eV from the valence top. An orbital's share counts only what lies in the atoms' spheres. Energies with no states are left out. Columns: total, O p, V d, Nb d, up, down.
-7.2: 0.15 0.08 0.01 0.02 0.09 0.06
-7.0: 0.52 0.28 0.04 0.05 0.28 0.24
-6.8: 0.58 0.32 0.05 0.05 0.28 0.30
-6.6: 0.51 0.28 0.06 0.04 0.25 0.26
-6.4: 0.58 0.32 0.09 0.03 0.30 0.28
-6.2: 0.73 0.41 0.11 0.03 0.38 0.35
-6.0: 0.86 0.48 0.14 0.03 0.43 0.43
-5.8: 0.77 0.42 0.12 0.03 0.37 0.39
-5.6: 0.75 0.40 0.10 0.03 0.37 0.38
-5.4: 0.76 0.41 0.10 0.03 0.38 0.38
-5.2: 0.89 0.50 0.12 0.02 0.45 0.44
-5.0: 0.87 0.49 0.12 0.02 0.44 0.44
-4.8: 0.91 0.52 0.12 0.02 0.45 0.46
-4.6: 0.87 0.50 0.11 0.01 0.43 0.44
-4.4: 0.85 0.49 0.11 0.01 0.42 0.43
-4.2: 0.87 0.51 0.10 0.01 0.43 0.43
-4.0: 0.90 0.55 0.10 0.01 0.45 0.45
-3.8: 0.99 0.62 0.09 0.01 0.49 0.50
-3.6: 0.97 0.62 0.08 0.01 0.48 0.49
-3.4: 0.93 0.62 0.06 0.01 0.47 0.47
-3.2: 0.97 0.66 0.05 0.01 0.48 0.49
-3.0: 0.93 0.65 0.04 0.01 0.46 0.47
-2.8: 0.95 0.68 0.03 0.01 0.47 0.48
-2.6: 0.95 0.69 0.03 0.00 0.47 0.47
-2.4: 0.88 0.65 0.02 0.00 0.45 0.43
-2.2: 0.54 0.41 0.01 0.00 0.26 0.28
-2.0: 0.17 0.13 0.00 0.00 0.09 0.08
-1.8: 0.01 0.01 0.00 0.00 0.01 0.00
-0.4: 0.01 0.00 0.01 0.00 0.01 0.00
-0.2: 0.16 0.02 0.12 0.00 0.16 0.00
0.0: 0.15 0.02 0.11 0.00 0.15 0.00
0.2: 0.01 0.00 0.01 0.00 0.01 0.00
0.6: 0.01 0.00 0.00 0.00 0.01 0.00
0.8: 0.11 0.01 0.07 0.01 0.09 0.02
1.0: 0.27 0.03 0.15 0.03 0.17 0.10
1.2: 0.31 0.04 0.17 0.04 0.15 0.15
1.4: 0.48 0.06 0.26 0.07 0.24 0.24
1.6: 0.58 0.08 0.33 0.07 0.32 0.26
1.8: 0.62 0.09 0.36 0.06 0.31 0.31
2.0: 0.65 0.10 0.38 0.06 0.32 0.33
2.2: 0.76 0.12 0.44 0.07 0.38 0.38
2.4: 0.71 0.11 0.41 0.06 0.34 0.37
2.6: 0.63 0.10 0.35 0.07 0.29 0.34
2.8: 0.63 0.10 0.33 0.08 0.27 0.36
3.0: 0.63 0.11 0.32 0.09 0.28 0.35
3.2: 0.63 0.11 0.30 0.10 0.32 0.31
3.4: 0.64 0.12 0.30 0.11 0.31 0.33
3.6: 0.58 0.11 0.28 0.08 0.27 0.31
3.8: 0.53 0.11 0.26 0.06 0.27 0.27
4.0: 0.53 0.12 0.26 0.05 0.27 0.26
4.2: 0.42 0.09 0.20 0.04 0.16 0.25
4.4: 0.46 0.10 0.21 0.04 0.24 0.22
4.6: 0.55 0.13 0.25 0.04 0.28 0.26
4.8: 0.46 0.11 0.19 0.04 0.21 0.25
5.0: 0.32 0.08 0.13 0.03 0.16 0.17

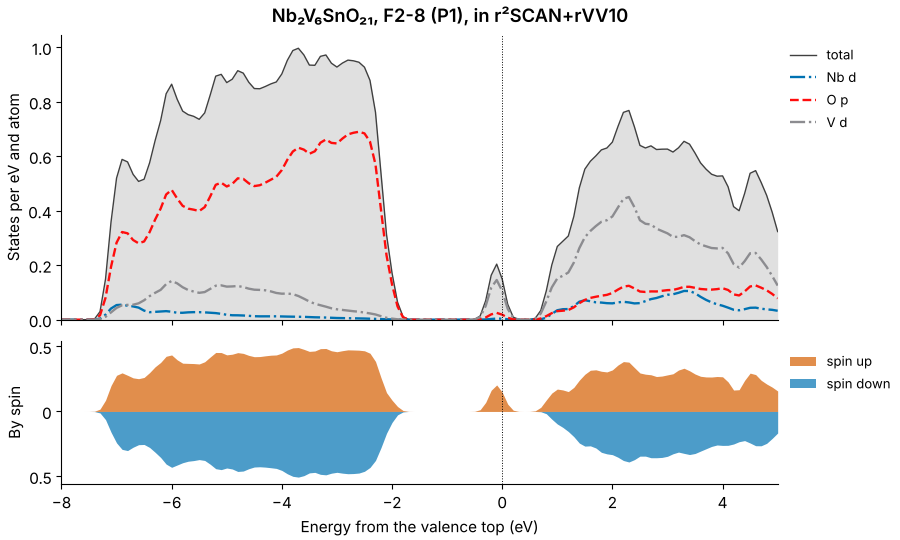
Density of states of F2-8, smeared by 0.1 eV. The gap on the k-mesh is 0.82 eV. The valence top has most weight on V d, and the conduction bottom on V d. No bands along a path were calculated for this cell of 60 atoms.

S2389, an ordered state, has 60 atoms in the cell that was calculated.
Its relaxation, from the learned potential's structure, with the volume in Å³/atom, the pressure in GPa, the largest force in eV/Å and the energy in meV/atom above the last step's:
13.611 -0.30 0.555 +1.93
13.611 -0.30 0.555 +1.93
13.373 +0.78 0.566 +2.61
13.492 +0.27 0.321 +0.50
13.509 +0.05 0.333 +0.78
13.492 +0.28 0.322 +0.50
13.757 -1.06 0.507 +2.06
13.508 -0.33 0.294 +1.07
13.558 -0.13 0.162 +0.13
13.516 -0.03 0.281 +0.29
13.558 -0.11 0.163 +0.13
13.831 -1.44 0.634 +2.84
13.430 +0.20 0.496 +1.22
13.524 +0.07 0.059 +0.08
13.514 +0.05 0.109 +0.06
13.529 -0.06 0.043 +0.03
13.533 -0.12 0.052 +0.02
13.514 +0.04 0.035 0.00
Relaxed:
P1; a 9.354, b 9.659, c 10.504, α 87.0, β 67.6, γ 68.3
Nb 0.492 0.668 0.164
Nb 0.520 0.999 0.497
Nb 0.109 0.140 0.813
Nb 0.881 0.198 0.522
V 0.390 0.050 0.228
V 0.883 0.544 0.852
V 0.614 0.285 0.098
V 0.116 0.798 0.484
V 0.392 0.382 0.565
V 0.896 0.859 0.178
V 0.614 0.619 0.439
V 0.489 0.336 0.838
V 0.997 0.835 0.833
V 0.382 0.718 0.888
V 0.611 0.953 0.782
V 0.116 0.469 0.148
Sn 0.001 0.167 0.165
Sn 0.004 0.501 0.500
O 0.497 0.875 0.143
O 0.005 0.955 0.201
O 0.504 0.461 0.189
O 0.002 0.377 0.129
O 0.200 0.119 0.222
O 0.692 0.599 0.993
O 0.806 0.216 0.103
O 0.310 0.741 0.345
O 0.349 0.707 0.065
O 0.864 0.900 0.035
O 0.648 0.629 0.270
O 0.151 0.430 0.295
O 0.499 0.833 0.830
O 0.006 0.990 0.498
O 0.509 0.206 0.474
O 0.007 0.295 0.546
O 0.508 0.794 0.524
O 0.002 0.709 0.459
O 0.212 0.451 0.542
O 0.703 0.919 0.320
O 0.797 0.544 0.457
O 0.314 0.076 0.664
O 0.361 0.038 0.396
O 0.843 0.241 0.363
O 0.656 0.965 0.603
O 0.138 0.762 0.632
O 0.503 0.166 0.163
O 0.990 0.351 0.837
O 0.488 0.544 0.811
O 0.995 0.634 0.870
O 0.498 0.125 0.860
O 0.992 0.037 0.792
O 0.198 0.788 0.868
O 0.680 0.260 0.666
O 0.793 0.886 0.803
O 0.300 0.415 0.011
O 0.348 0.368 0.734
O 0.853 0.582 0.703
O 0.639 0.302 0.934
O 0.155 0.091 0.966
O 0.499 0.504 0.507
O 0.004 0.665 0.164
Nb has 4 or 6 O at 1.81–2.07 Å, not counting any longer bonds; V has 4 or 6 O at 1.65–2.01 Å, not counting any longer bonds; Sn has 6 O at 2.01–2.05 Å.
By those neighbours, the Nb polyhedra share corners with one another and form isolated groups; the V polyhedra share corners with one another and form sheets; no two Sn share an anion. All the bonds between cations and anions together form a three-dimensional network.

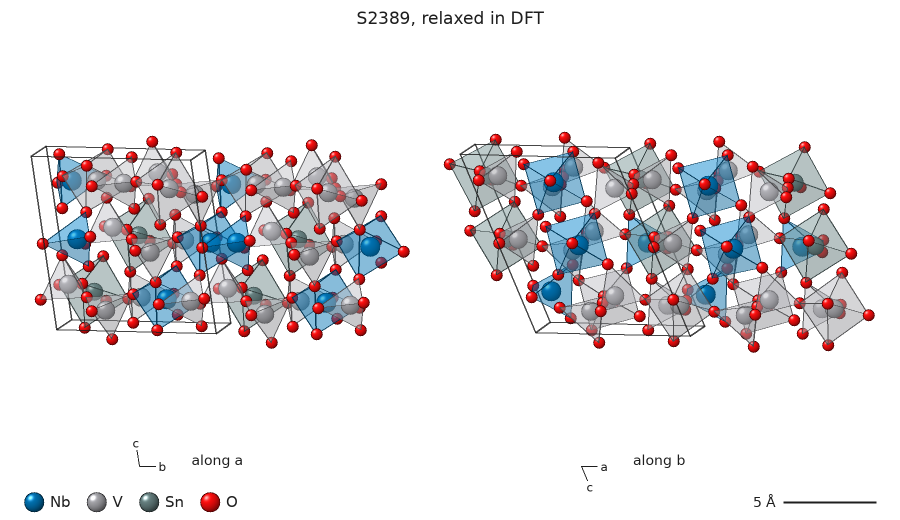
S2389, relaxed in DFT, seen along a (left) and along b (right), with its conventional cell outlined. Polyhedra are drawn round Nb, V and Sn.

Volume 13.51 Å³/atom. Energy +6.4 meV/atom above DFT's lowest, where the learned potential had +24.6 above its own lowest of these.
On the final k-mesh, 3×3×3, the largest force is 0.038 eV/Å.
The gap is 0.56 eV, and the smallest direct one 0.61 eV.
The valence top lies at k = (0.000, 0.333, 0.333) in the calculated cell's axes in the up spin, and is 84% V d and 12% O p. Its inverse masses along x, y and z are 0.09, 0.16 and 0.04 per electron mass.
The conduction bottom lies at k = (0.000, 0.000, 0.000) in the calculated cell's axes in the up spin, and is 73% V d, 14% Nb d and 8% O p. Its inverse masses along x, y and z are 0.42, 1.04 and 0.09 per electron mass.
The net moment's size is 4.00 μB for the 60 atoms, with V 0.01 to 1.48 in the atoms' spheres.
The relaxation and the bands in r²SCAN+rVV10 took 14181 s on 60 CPU cores (AMD EPYC), not counting earlier runs of it.
The bands nearest the valence top, in eV from it, for the up spin:
Γ: -2.45 -2.43 -2.41 -2.23 -0.26 -0.16 -0.12 -0.05 0.56 0.66 0.72 0.75 0.89 1.10 1.18 1.25
X: -2.49 -2.44 -2.31 -2.29 -0.20 -0.12 -0.05 -0.02 0.60 0.68 0.71 0.79 0.82 1.03 1.14 1.16
Y: -2.44 -2.39 -2.30 -2.29 -0.17 -0.08 -0.02 0.00 0.62 0.77 0.90 0.96 1.09 1.10 1.15 1.19
Z: -2.44 -2.39 -2.36 -2.34 -0.19 -0.12 -0.10 -0.03 0.60 0.67 0.77 0.81 0.89 1.13 1.21 1.22
R_2: -2.45 -2.40 -2.32 -2.22 -0.13 -0.03 -0.01 0.03 0.77 0.89 0.93 0.95 1.02 1.04 1.12 1.22
T_2: -2.38 -2.37 -2.31 -2.24 -0.17 -0.05 -0.01 0.01 0.74 0.81 0.98 1.04 1.04 1.16 1.20 1.23
U_2: -2.46 -2.43 -2.41 -2.33 -0.17 -0.09 -0.06 0.02 0.61 0.64 0.76 0.78 0.81 1.05 1.15 1.23
V_2: -2.47 -2.40 -2.34 -2.25 -0.09 -0.05 -0.01 0.00 0.65 0.79 0.93 1.02 1.05 1.08 1.14 1.16
0.2 of the way from Γ to X: -2.45 -2.44 -2.40 -2.23 -0.25 -0.15 -0.12 -0.05 0.56 0.66 0.72 0.76 0.88 1.10 1.17 1.24
0.4 of the way from Γ to X: -2.46 -2.44 -2.38 -2.24 -0.24 -0.14 -0.10 -0.05 0.57 0.66 0.72 0.78 0.85 1.09 1.16 1.22
0.6 of the way from Γ to X: -2.47 -2.44 -2.36 -2.26 -0.22 -0.13 -0.07 -0.04 0.58 0.67 0.72 0.79 0.83 1.06 1.15 1.19
0.8 of the way from Γ to X: -2.48 -2.44 -2.33 -2.27 -0.20 -0.13 -0.06 -0.03 0.59 0.67 0.72 0.80 0.82 1.04 1.15 1.17
0.2 of the way from Y to Γ: -2.44 -2.39 -2.33 -2.27 -0.18 -0.09 -0.04 0.00 0.62 0.76 0.85 0.93 1.05 1.11 1.16 1.21
0.4 of the way from Y to Γ: -2.45 -2.40 -2.35 -2.25 -0.20 -0.11 -0.07 -0.02 0.64 0.74 0.77 0.87 0.98 1.11 1.16 1.25
0.6 of the way from Y to Γ: -2.46 -2.42 -2.37 -2.24 -0.23 -0.13 -0.10 -0.03 0.62 0.68 0.75 0.81 0.93 1.11 1.16 1.26
0.8 of the way from Y to Γ: -2.46 -2.43 -2.39 -2.23 -0.25 -0.15 -0.12 -0.04 0.58 0.66 0.74 0.76 0.90 1.10 1.17 1.25
0.2 of the way from Γ to Z: -2.45 -2.42 -2.40 -2.24 -0.25 -0.15 -0.12 -0.05 0.57 0.66 0.72 0.75 0.89 1.11 1.17 1.25
0.4 of the way from Γ to Z: -2.46 -2.41 -2.38 -2.26 -0.24 -0.14 -0.11 -0.04 0.58 0.68 0.72 0.77 0.88 1.12 1.15 1.25
0.6 of the way from Γ to Z: -2.46 -2.40 -2.36 -2.29 -0.21 -0.13 -0.10 -0.04 0.59 0.69 0.73 0.79 0.89 1.13 1.16 1.24
0.8 of the way from Γ to Z: -2.45 -2.40 -2.36 -2.32 -0.19 -0.12 -0.10 -0.03 0.60 0.68 0.76 0.80 0.89 1.13 1.19 1.23
0.2 of the way from R_2 to Γ: -2.46 -2.38 -2.33 -2.23 -0.14 -0.03 -0.03 0.02 0.76 0.82 0.89 0.94 1.02 1.08 1.12 1.20
0.4 of the way from R_2 to Γ: -2.47 -2.39 -2.32 -2.25 -0.16 -0.06 -0.04 -0.02 0.71 0.77 0.80 0.86 0.98 1.09 1.17 1.24
0.6 of the way from R_2 to Γ: -2.46 -2.42 -2.34 -2.25 -0.20 -0.10 -0.07 -0.04 0.65 0.71 0.74 0.81 0.90 1.10 1.19 1.26
0.8 of the way from R_2 to Γ: -2.46 -2.44 -2.38 -2.24 -0.25 -0.14 -0.11 -0.05 0.59 0.67 0.72 0.77 0.88 1.10 1.18 1.25
0.2 of the way from Γ to T_2: -2.44 -2.42 -2.40 -2.23 -0.25 -0.14 -0.12 -0.04 0.59 0.67 0.74 0.76 0.89 1.11 1.18 1.25
0.4 of the way from Γ to T_2: -2.43 -2.40 -2.38 -2.24 -0.23 -0.11 -0.09 -0.03 0.65 0.72 0.77 0.82 0.91 1.13 1.19 1.25
0.6 of the way from Γ to T_2: -2.40 -2.38 -2.35 -2.24 -0.20 -0.08 -0.06 -0.01 0.71 0.78 0.81 0.91 0.95 1.15 1.20 1.23
0.8 of the way from Γ to T_2: -2.39 -2.37 -2.32 -2.24 -0.18 -0.06 -0.02 0.00 0.73 0.80 0.92 0.98 1.04 1.14 1.21 1.23
0.2 of the way from U_2 to Γ: -2.46 -2.44 -2.41 -2.32 -0.17 -0.10 -0.06 0.01 0.60 0.65 0.75 0.78 0.82 1.06 1.14 1.24
0.4 of the way from U_2 to Γ: -2.46 -2.44 -2.41 -2.28 -0.18 -0.12 -0.06 -0.04 0.59 0.67 0.73 0.77 0.84 1.07 1.16 1.25
0.6 of the way from U_2 to Γ: -2.46 -2.43 -2.42 -2.25 -0.21 -0.14 -0.09 -0.06 0.58 0.68 0.70 0.76 0.86 1.08 1.17 1.25
0.8 of the way from U_2 to Γ: -2.45 -2.43 -2.41 -2.24 -0.25 -0.15 -0.12 -0.05 0.57 0.67 0.71 0.75 0.88 1.10 1.18 1.25
0.2 of the way from Γ to V_2: -2.45 -2.44 -2.41 -2.23 -0.24 -0.15 -0.11 -0.05 0.58 0.67 0.74 0.76 0.89 1.10 1.18 1.24
0.4 of the way from Γ to V_2: -2.45 -2.42 -2.41 -2.23 -0.20 -0.12 -0.08 -0.03 0.62 0.72 0.76 0.81 0.91 1.08 1.18 1.22
0.6 of the way from Γ to V_2: -2.46 -2.41 -2.39 -2.23 -0.14 -0.09 -0.05 -0.02 0.64 0.78 0.81 0.89 0.94 1.05 1.17 1.20
0.8 of the way from Γ to V_2: -2.47 -2.41 -2.35 -2.24 -0.10 -0.06 -0.02 0.00 0.65 0.79 0.90 0.98 1.01 1.05 1.16 1.18
The bands nearest the valence top, in eV from it, for the down spin:
Γ: -2.61 -2.58 -2.55 -2.53 -2.50 -2.45 -2.44 -2.25 0.59 0.70 0.77 0.94 1.18 1.25 1.28 1.30
X: -2.58 -2.58 -2.55 -2.53 -2.51 -2.48 -2.33 -2.31 0.67 0.77 0.87 0.95 1.15 1.22 1.24 1.26
Y: -2.58 -2.56 -2.51 -2.49 -2.45 -2.43 -2.33 -2.31 0.82 1.01 1.02 1.11 1.17 1.19 1.24 1.25
Z: -2.61 -2.53 -2.52 -2.49 -2.46 -2.42 -2.39 -2.36 0.59 0.69 0.80 1.05 1.17 1.27 1.32 1.36
R_2: -2.57 -2.56 -2.51 -2.50 -2.46 -2.44 -2.34 -2.25 0.91 1.03 1.08 1.11 1.17 1.19 1.23 1.29
T_2: -2.57 -2.54 -2.53 -2.46 -2.41 -2.38 -2.33 -2.27 0.84 1.04 1.08 1.12 1.19 1.22 1.27 1.28
U_2: -2.61 -2.54 -2.51 -2.49 -2.48 -2.45 -2.43 -2.36 0.64 0.70 0.86 1.02 1.08 1.13 1.23 1.36
V_2: -2.62 -2.59 -2.53 -2.51 -2.50 -2.42 -2.38 -2.27 0.93 1.01 1.07 1.13 1.18 1.18 1.24 1.27
0.2 of the way from Γ to X: -2.61 -2.57 -2.55 -2.53 -2.50 -2.47 -2.43 -2.25 0.60 0.71 0.77 0.95 1.18 1.25 1.28 1.29
0.4 of the way from Γ to X: -2.60 -2.57 -2.56 -2.53 -2.49 -2.48 -2.40 -2.26 0.62 0.72 0.77 0.99 1.16 1.24 1.27 1.28
0.6 of the way from Γ to X: -2.59 -2.57 -2.56 -2.53 -2.50 -2.49 -2.38 -2.27 0.65 0.74 0.80 1.02 1.13 1.21 1.25 1.27
0.8 of the way from Γ to X: -2.58 -2.58 -2.56 -2.53 -2.50 -2.48 -2.35 -2.29 0.66 0.76 0.83 0.99 1.15 1.20 1.24 1.27
0.2 of the way from Y to Γ: -2.59 -2.56 -2.52 -2.50 -2.46 -2.43 -2.35 -2.29 0.80 0.96 1.01 1.07 1.18 1.20 1.25 1.28
0.4 of the way from Y to Γ: -2.60 -2.57 -2.55 -2.51 -2.47 -2.44 -2.37 -2.27 0.73 0.85 0.96 0.99 1.19 1.24 1.28 1.30
0.6 of the way from Y to Γ: -2.60 -2.57 -2.57 -2.52 -2.48 -2.46 -2.39 -2.26 0.67 0.77 0.87 0.96 1.18 1.24 1.30 1.30
0.8 of the way from Y to Γ: -2.60 -2.58 -2.56 -2.52 -2.49 -2.47 -2.42 -2.25 0.61 0.72 0.80 0.94 1.18 1.25 1.29 1.30
0.2 of the way from Γ to Z: -2.62 -2.58 -2.55 -2.52 -2.49 -2.45 -2.43 -2.26 0.59 0.71 0.77 0.95 1.19 1.24 1.28 1.30
0.4 of the way from Γ to Z: -2.62 -2.57 -2.54 -2.52 -2.49 -2.44 -2.40 -2.28 0.59 0.72 0.77 0.98 1.18 1.24 1.29 1.32
0.6 of the way from Γ to Z: -2.60 -2.56 -2.53 -2.51 -2.48 -2.43 -2.38 -2.31 0.59 0.71 0.78 1.02 1.16 1.25 1.33 1.34
0.8 of the way from Γ to Z: -2.60 -2.54 -2.52 -2.50 -2.47 -2.42 -2.39 -2.34 0.59 0.70 0.79 1.04 1.16 1.26 1.33 1.36
0.2 of the way from R_2 to Γ: -2.57 -2.56 -2.54 -2.50 -2.47 -2.41 -2.34 -2.26 0.88 0.96 1.06 1.09 1.14 1.23 1.25 1.31
0.4 of the way from R_2 to Γ: -2.59 -2.57 -2.55 -2.49 -2.48 -2.41 -2.33 -2.29 0.78 0.87 0.97 1.05 1.15 1.25 1.28 1.32
0.6 of the way from R_2 to Γ: -2.61 -2.57 -2.55 -2.51 -2.48 -2.45 -2.36 -2.27 0.68 0.78 0.87 0.99 1.19 1.25 1.29 1.31
0.8 of the way from R_2 to Γ: -2.62 -2.57 -2.55 -2.53 -2.48 -2.47 -2.41 -2.26 0.61 0.72 0.80 0.95 1.19 1.25 1.28 1.30
0.2 of the way from Γ to T_2: -2.61 -2.58 -2.54 -2.52 -2.48 -2.45 -2.43 -2.25 0.60 0.72 0.80 0.95 1.20 1.25 1.29 1.30
0.4 of the way from Γ to T_2: -2.59 -2.57 -2.54 -2.50 -2.45 -2.43 -2.40 -2.26 0.65 0.79 0.87 0.99 1.24 1.25 1.29 1.33
0.6 of the way from Γ to T_2: -2.58 -2.55 -2.53 -2.48 -2.42 -2.40 -2.37 -2.27 0.72 0.89 0.97 1.03 1.23 1.26 1.29 1.35
0.8 of the way from Γ to T_2: -2.58 -2.54 -2.53 -2.47 -2.41 -2.39 -2.34 -2.27 0.80 1.00 1.06 1.10 1.17 1.25 1.29 1.31
0.2 of the way from U_2 to Γ: -2.61 -2.54 -2.51 -2.49 -2.48 -2.46 -2.44 -2.34 0.64 0.71 0.83 1.03 1.09 1.15 1.23 1.35
0.4 of the way from U_2 to Γ: -2.63 -2.55 -2.52 -2.50 -2.49 -2.46 -2.44 -2.30 0.62 0.72 0.79 1.00 1.14 1.17 1.24 1.34
0.6 of the way from U_2 to Γ: -2.64 -2.56 -2.54 -2.51 -2.49 -2.45 -2.44 -2.27 0.61 0.73 0.76 0.97 1.19 1.20 1.25 1.31
0.8 of the way from U_2 to Γ: -2.62 -2.57 -2.56 -2.52 -2.49 -2.45 -2.44 -2.26 0.59 0.71 0.77 0.94 1.19 1.24 1.27 1.29
0.2 of the way from Γ to V_2: -2.60 -2.58 -2.55 -2.52 -2.49 -2.46 -2.44 -2.25 0.62 0.72 0.80 0.95 1.19 1.25 1.28 1.28
0.4 of the way from Γ to V_2: -2.61 -2.56 -2.54 -2.52 -2.48 -2.46 -2.43 -2.25 0.70 0.78 0.86 1.00 1.17 1.23 1.27 1.29
0.6 of the way from Γ to V_2: -2.60 -2.56 -2.54 -2.51 -2.49 -2.44 -2.42 -2.25 0.81 0.87 0.95 1.06 1.13 1.21 1.27 1.30
0.8 of the way from Γ to V_2: -2.60 -2.58 -2.54 -2.52 -2.49 -2.43 -2.39 -2.26 0.90 0.98 1.04 1.07 1.15 1.21 1.24 1.29
The density of states per eV and atom, smeared by 0.1 eV, against the energy in eV from the valence top. An orbital's share counts only what lies in the atoms' spheres. Energies with no states are left out. Columns: total, O p, V d, Nb d, up, down.
-7.4: 0.01 0.01 0.00 0.00 0.01 0.01
-7.2: 0.24 0.13 0.02 0.04 0.12 0.12
-7.0: 0.36 0.20 0.05 0.04 0.18 0.18
-6.8: 0.61 0.34 0.10 0.04 0.31 0.30
-6.6: 0.77 0.43 0.13 0.04 0.40 0.38
-6.4: 0.85 0.47 0.14 0.02 0.44 0.41
-6.2: 0.80 0.44 0.12 0.03 0.40 0.40
-6.0: 0.74 0.39 0.11 0.03 0.37 0.37
-5.8: 0.92 0.49 0.14 0.03 0.46 0.46
-5.6: 0.97 0.52 0.15 0.02 0.48 0.49
-5.4: 0.87 0.48 0.13 0.02 0.43 0.44
-5.2: 0.90 0.50 0.12 0.02 0.45 0.44
-5.0: 1.04 0.59 0.14 0.03 0.52 0.52
-4.8: 1.02 0.59 0.13 0.03 0.50 0.52
-4.6: 0.83 0.49 0.09 0.02 0.41 0.42
-4.4: 0.68 0.40 0.07 0.01 0.34 0.34
-4.2: 0.77 0.47 0.06 0.01 0.38 0.39
-4.0: 0.77 0.48 0.05 0.01 0.39 0.38
-3.8: 0.88 0.56 0.05 0.01 0.44 0.44
-3.6: 0.88 0.58 0.04 0.01 0.43 0.45
-3.4: 0.86 0.58 0.03 0.01 0.43 0.43
-3.2: 0.97 0.68 0.03 0.01 0.48 0.49
-3.0: 1.07 0.77 0.03 0.01 0.52 0.54
-2.8: 1.11 0.82 0.02 0.00 0.55 0.57
-2.6: 0.94 0.71 0.01 0.00 0.46 0.48
-2.4: 0.66 0.51 0.01 0.00 0.34 0.32
-2.2: 0.16 0.12 0.00 0.00 0.09 0.07
-0.4: 0.01 0.00 0.00 0.00 0.01 0.00
-0.2: 0.13 0.01 0.10 0.00 0.13 0.00
0.0: 0.19 0.02 0.14 0.00 0.19 0.00
0.2: 0.01 0.00 0.01 0.00 0.01 0.00
0.4: 0.01 0.00 0.00 0.00 0.01 0.00
0.6: 0.14 0.01 0.08 0.02 0.09 0.04
0.8: 0.34 0.03 0.20 0.04 0.22 0.12
1.0: 0.34 0.04 0.19 0.05 0.17 0.17
1.2: 0.54 0.07 0.31 0.06 0.27 0.27
1.4: 0.59 0.09 0.35 0.05 0.28 0.31
1.6: 0.61 0.09 0.36 0.05 0.31 0.30
1.8: 0.62 0.10 0.38 0.04 0.30 0.32
2.0: 0.69 0.11 0.43 0.04 0.35 0.34
2.2: 0.68 0.11 0.40 0.06 0.34 0.33
2.4: 0.58 0.10 0.33 0.06 0.28 0.30
2.6: 0.52 0.09 0.28 0.06 0.24 0.28
2.8: 0.47 0.08 0.24 0.06 0.21 0.26
3.0: 0.51 0.09 0.25 0.07 0.23 0.27
3.2: 0.62 0.12 0.30 0.08 0.31 0.31
3.4: 0.72 0.14 0.34 0.09 0.36 0.36
3.6: 0.75 0.16 0.34 0.10 0.38 0.37
3.8: 0.68 0.15 0.32 0.09 0.32 0.36
4.0: 0.62 0.14 0.30 0.07 0.28 0.34
4.2: 0.46 0.10 0.23 0.04 0.19 0.26
4.4: 0.27 0.06 0.13 0.03 0.11 0.16
4.6: 0.17 0.04 0.06 0.03 0.08 0.09
4.8: 0.27 0.06 0.06 0.07 0.14 0.13
5.0: 0.30 0.07 0.06 0.07 0.15 0.15
5.2: 0.30 0.07 0.07 0.06 0.17 0.12
5.4: 0.27 0.06 0.07 0.05 0.13 0.14
5.6: 0.28 0.07 0.07 0.04 0.12 0.16
5.8: 0.19 0.05 0.05 0.03 0.10 0.09
6.0: 0.14 0.03 0.04 0.02 0.03 0.11
6.2: 0.13 0.03 0.01 0.01 0.06 0.08
6.4: 0.10 0.02 0.01 0.00 0.04 0.05
6.6: 0.11 0.02 0.00 0.01 0.06 0.05
6.8: 0.20 0.04 0.01 0.04 0.10 0.10
7.0: 0.24 0.04 0.01 0.06 0.12 0.12
7.2: 0.20 0.04 0.01 0.05 0.10 0.10
7.4: 0.23 0.04 0.01 0.06 0.11 0.11
7.6: 0.23 0.04 0.01 0.06 0.11 0.12
7.8: 0.19 0.04 0.00 0.04 0.09 0.10
8.0: 0.11 0.02 0.00 0.01 0.06 0.06
8.2: 0.17 0.03 0.00 0.01 0.09 0.09
8.4: 0.22 0.04 0.00 0.01 0.11 0.11
8.6: 0.21 0.03 0.00 0.01 0.10 0.10
8.8: 0.21 0.03 0.00 0.01 0.10 0.10
9.0: 0.23 0.04 0.00 0.00 0.12 0.11
9.2: 0.27 0.04 0.01 0.00 0.13 0.13
9.4: 0.26 0.04 0.01 0.00 0.13 0.13
9.6: 0.28 0.04 0.01 0.01 0.14 0.14
9.8: 0.27 0.04 0.01 0.01 0.13 0.13
10.0: 0.29 0.04 0.01 0.01 0.15 0.14
10.2: 0.31 0.04 0.01 0.01 0.16 0.15
10.4: 0.37 0.05 0.01 0.01 0.18 0.18
10.6: 0.33 0.04 0.01 0.01 0.16 0.16
10.8: 0.35 0.05 0.01 0.01 0.17 0.17
11.0: 0.37 0.05 0.01 0.01 0.19 0.19
11.2: 0.39 0.06 0.01 0.01 0.20 0.20
11.4: 0.36 0.05 0.01 0.01 0.18 0.18
11.6: 0.34 0.05 0.01 0.01 0.17 0.17
11.8: 0.29 0.04 0.01 0.01 0.14 0.14
12.0: 0.26 0.04 0.01 0.00 0.13 0.13
12.2: 0.29 0.04 0.01 0.00 0.14 0.14
12.4: 0.29 0.04 0.01 0.00 0.15 0.14

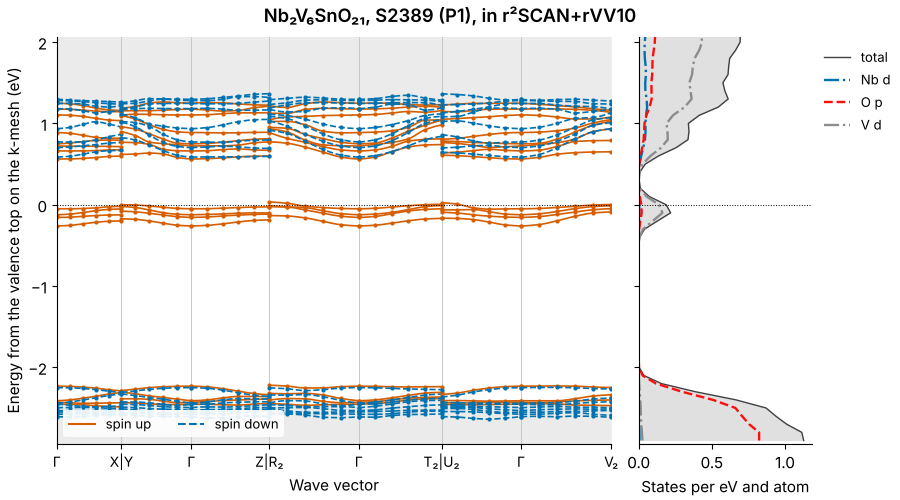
Bands and density of states of S2389, in its cell of 60 atoms. The gap is 0.56 eV on the k-mesh, which misses an edge, and 0.53 eV along this path. On the mesh the valence top has most weight on V d, and the conduction bottom on V d. Dots are calculated levels and lines join them in order of energy; only 16 bands round the valence top were kept for each spin, and any others lie in the grey areas.

S2585, an ordered state, has 60 atoms in the cell that was calculated.
Its relaxation, from the learned potential's structure, with the volume in Å³/atom, the pressure in GPa, the largest force in eV/Å and the energy in meV/atom above the last step's:
12.641 -0.17 0.688 +2.98
12.477 +0.36 0.734 +3.01
12.513 +0.12 0.461 +1.33
12.450 +0.56 0.222 +0.58
12.527 -0.01 0.134 +0.22
12.527 -0.10 0.078 +0.08
12.494 +0.16 0.031 0.00
12.494 +0.21 0.032 0.00
12.657 -0.44 0.086 +0.31
12.528 -0.06 0.036 0.00
Relaxed:
P-1; a 8.212, b 10.108, c 10.366, α 81.9, β 71.6, γ 67.1
Nb 2i 0.362 0.494 0.160
Nb 2i 0.368 0.814 0.491
V 2i 0.337 0.835 0.001
V 2i 0.688 0.498 0.334
V 2i 0.071 0.995 0.274
V 2i 0.934 0.331 0.053
V 2i 0.330 0.168 0.319
V 2i 0.065 0.320 0.609
Sn 2i 0.642 0.853 0.191
O 2i 0.118 0.918 0.113
O 2i 0.895 0.421 0.200
O 2i 0.175 0.112 0.243
O 2i 0.825 0.216 0.094
O 2i 0.439 0.638 0.017
O 2i 0.566 0.697 0.315
O 2i 0.327 0.313 0.209
O 2i 0.610 0.065 0.147
O 2i 0.171 0.868 0.374
O 2i 0.835 0.451 0.944
O 2i 0.834 0.755 0.027
O 2i 0.173 0.603 0.306
O 2i 0.542 0.469 0.239
O 2i 0.457 0.868 0.089
O 2i 0.118 0.240 0.456
O 2i 0.157 0.444 0.586
O 2i 0.434 0.966 0.361
O 2i 0.346 0.626 0.535
O 2i 0.160 0.188 0.713
O 2i 0.840 0.078 0.370
O 2i 0.532 0.797 0.581
Nb has 6 O at 1.81–2.21 Å; V has 4 or 5 O at 1.65–2.12 Å, not counting any longer bonds; Sn has 6 O at 1.98–2.11 Å.
By those neighbours, the Nb polyhedra share edges with one another and form isolated groups; the V polyhedra share corners with one another and form chains; no two Sn share an anion. All the bonds between cations and anions together form a three-dimensional network.

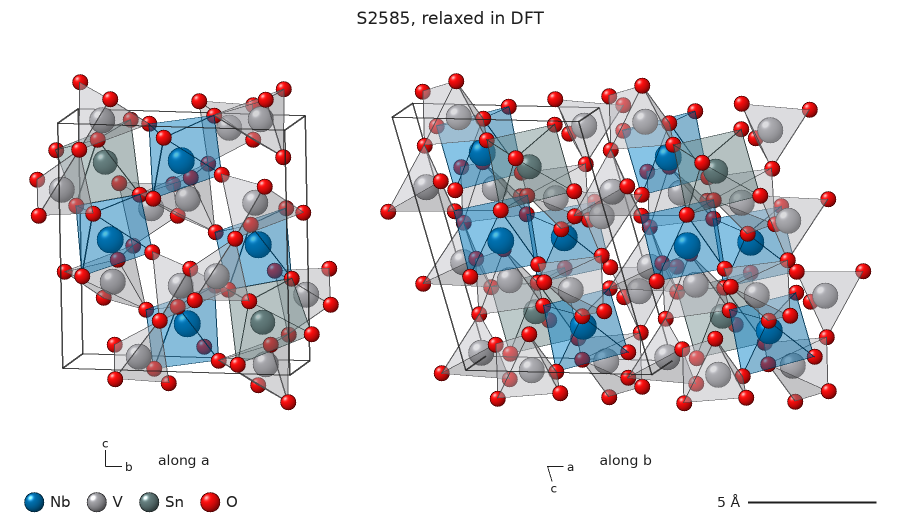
S2585, relaxed in DFT, seen along a (left) and along b (right), with its conventional cell outlined. Polyhedra are drawn round Nb, V and Sn.

Volume 12.53 Å³/atom. Energy +24.3 meV/atom above DFT's lowest, where the learned potential had +38.2 above its own lowest of these.
On the final k-mesh, 3×3×3, the largest force is 0.038 eV/Å.
The gap is 0.44 eV, and the smallest direct one 0.46 eV.
The valence top lies at k = (-0.333, -0.333, 0.333) in the calculated cell's axes in the up spin, and is 78% V d and 17% O p. Its inverse masses along x, y and z are 0.07, 0.03 and 0.05 per electron mass.
The conduction bottom lies at k = (0.000, 0.000, 0.000) in the calculated cell's axes in the up spin, and is 75% V d, 12% Nb d and 10% O p. Its inverse masses along x, y and z are 0.47, 0.70 and 0.35 per electron mass.
The net moment's size is 4.00 μB for the 60 atoms, with V 0.02 to 0.85 in the atoms' spheres.
The relaxation and the bands in r²SCAN+rVV10 took 14306 s on 16 CPU cores (AMD EPYC), not counting earlier runs of it.
The density of states per eV and atom, smeared by 0.1 eV, against the energy in eV from the valence top. An orbital's share counts only what lies in the atoms' spheres. Energies with no states are left out. Columns: total, O p, V d, Nb d, up, down.
-7.2: 0.08 0.04 0.01 0.01 0.04 0.03
-7.0: 0.48 0.26 0.05 0.05 0.26 0.23
-6.8: 0.86 0.46 0.10 0.07 0.43 0.43
-6.6: 0.61 0.33 0.08 0.04 0.31 0.30
-6.4: 0.69 0.37 0.11 0.03 0.35 0.34
-6.2: 0.78 0.42 0.12 0.02 0.41 0.37
-6.0: 0.93 0.50 0.14 0.03 0.47 0.46
-5.8: 0.88 0.48 0.13 0.02 0.43 0.45
-5.6: 0.83 0.46 0.13 0.02 0.42 0.42
-5.4: 0.87 0.48 0.13 0.02 0.44 0.44
-5.2: 0.85 0.47 0.12 0.02 0.43 0.42
-5.0: 0.81 0.46 0.10 0.02 0.40 0.41
-4.8: 0.82 0.47 0.10 0.01 0.40 0.41
-4.6: 0.86 0.50 0.10 0.01 0.43 0.43
-4.4: 0.84 0.50 0.09 0.01 0.42 0.42
-4.2: 0.79 0.48 0.08 0.01 0.38 0.40
-4.0: 0.71 0.43 0.06 0.01 0.34 0.36
-3.8: 0.81 0.51 0.06 0.02 0.40 0.41
-3.6: 0.80 0.52 0.05 0.01 0.40 0.40
-3.4: 0.80 0.53 0.04 0.01 0.40 0.40
-3.2: 0.88 0.60 0.04 0.01 0.44 0.44
-3.0: 0.86 0.60 0.04 0.01 0.43 0.44
-2.8: 0.95 0.68 0.04 0.01 0.48 0.48
-2.6: 0.94 0.69 0.03 0.01 0.47 0.47
-2.4: 0.80 0.59 0.02 0.00 0.40 0.40
-2.2: 0.85 0.64 0.02 0.00 0.43 0.42
-2.0: 0.28 0.22 0.01 0.00 0.14 0.15
-1.8: 0.01 0.00 0.00 0.00 0.00 0.00
-0.6: 0.02 0.00 0.01 0.00 0.02 0.00
-0.4: 0.13 0.02 0.09 0.00 0.13 0.00
-0.2: 0.06 0.01 0.04 0.00 0.06 0.00
0.0: 0.13 0.02 0.09 0.00 0.13 0.00
0.2: 0.01 0.00 0.01 0.00 0.01 0.00
0.4: 0.03 0.00 0.02 0.00 0.03 0.00
0.6: 0.16 0.02 0.10 0.01 0.13 0.03
0.8: 0.44 0.06 0.28 0.02 0.25 0.19
1.0: 0.45 0.06 0.28 0.03 0.27 0.19
1.2: 0.47 0.07 0.29 0.04 0.23 0.23
1.4: 0.57 0.08 0.34 0.05 0.26 0.31
1.6: 0.63 0.09 0.37 0.06 0.32 0.31
1.8: 0.56 0.08 0.33 0.05 0.25 0.31
2.0: 0.65 0.10 0.39 0.05 0.29 0.36
2.2: 0.55 0.09 0.33 0.04 0.23 0.32
2.4: 0.54 0.09 0.30 0.06 0.24 0.29
2.6: 0.54 0.09 0.30 0.06 0.28 0.26
2.8: 0.63 0.11 0.31 0.10 0.31 0.32
3.0: 0.62 0.11 0.29 0.11 0.30 0.32
3.2: 0.67 0.13 0.29 0.12 0.33 0.34
3.4: 0.62 0.12 0.27 0.11 0.31 0.31
3.6: 0.65 0.13 0.28 0.11 0.33 0.32
3.8: 0.63 0.13 0.28 0.09 0.29 0.34
4.0: 0.55 0.12 0.26 0.06 0.25 0.30
4.2: 0.43 0.10 0.21 0.04 0.23 0.20
4.4: 0.36 0.08 0.18 0.03 0.15 0.21
4.6: 0.38 0.09 0.19 0.02 0.19 0.19
4.8: 0.29 0.07 0.15 0.02 0.15 0.15
5.0: 0.18 0.04 0.08 0.01 0.06 0.12
5.2: 0.13 0.04 0.05 0.01 0.05 0.09

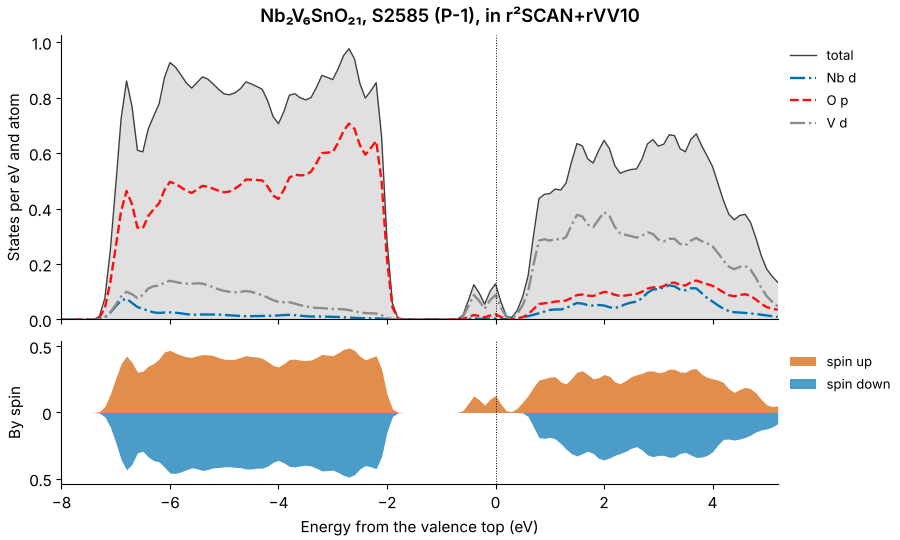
Density of states of S2585, smeared by 0.1 eV. The gap on the k-mesh is 0.44 eV. The valence top has most weight on V d, and the conduction bottom on V d. No bands along a path were calculated for this cell of 60 atoms.
